# The vibrations of Na3Li3In3Ga3Cu4C4

The nominal charges in Na3Li3In3Ga3Cu4C4 are Na +1, Li +1, In +1, Ga +1, Cu +1 and C -4. These are the harmonic vibrations of its low states, in a learned interatomic potential.

## S1, at 0.0 meV/atom

Harmonic phonons, in a supercell of 120 atoms: the mean frequency is 7.04 THz and the highest 56.67 THz.
At the few wave vectors tested for instability, no mode lies below 0.3i THz.
The zero-point energy is 43.7 meV/atom. The vibrational free energy is -11.6 meV/atom at 300 K and -313.8 at 900 K, with entropies of 4.03 and 7.14 k per atom.

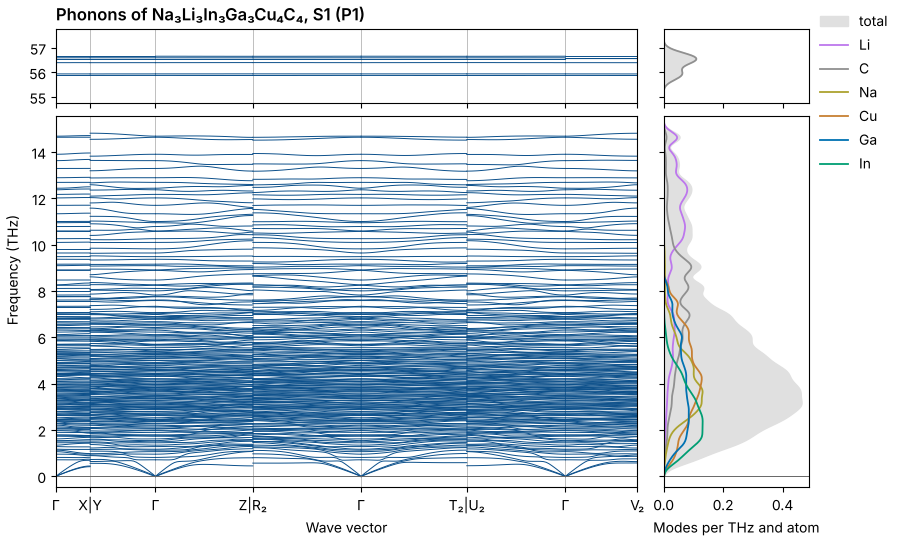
The phonon dispersion of S1, the lowest state, and its density of states by element, from finite displacements in a supercell of 960 atoms in the learned potential, with no splitting of longitudinal and transverse optical modes at Γ (the frequency axis is broken). No branch is imaginary by more than 0.1i THz. The top tenth of the frequency range, which ends near 56.7 THz, is 100% C by kinetic energy, and the lowest 15% of the modes are 41% In, 24% Ga and 21% Cu.

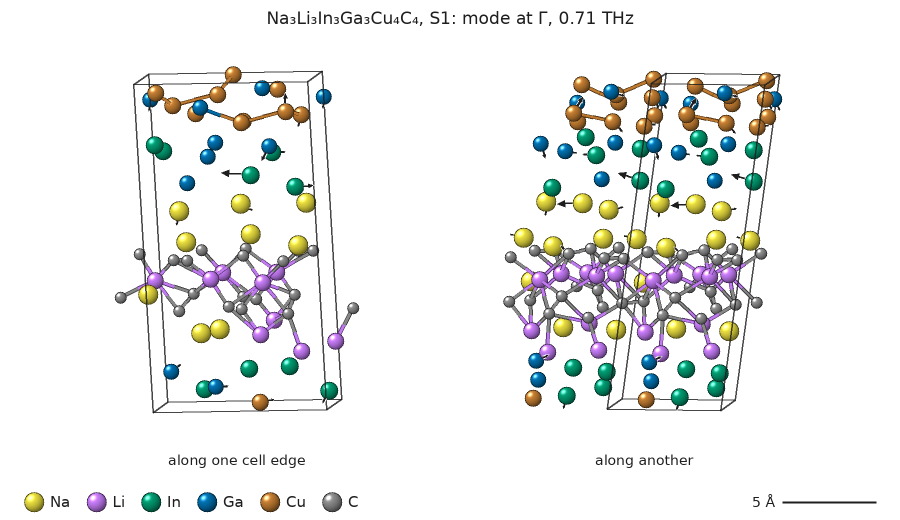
The lowest optical mode at Γ, in S1: 0.71 THz (24 cm⁻¹). By kinetic energy it is 61% In, 21% Cu and 12% Ga. The arrows give the atoms' displacements, much enlarged and seen along two edges of the cell. Those under 15% of the largest are left out.

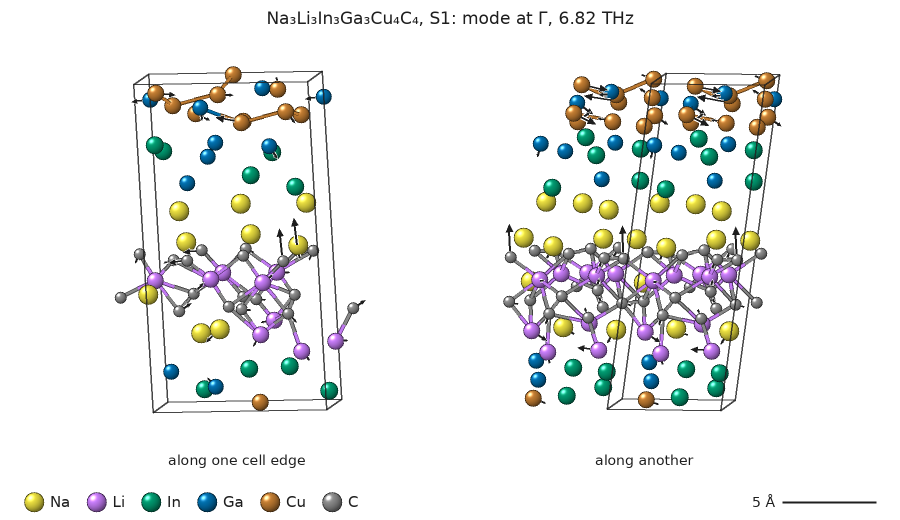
The mode at Γ in which Cu carries most of the motion, in S1: 6.82 THz (227 cm⁻¹). By kinetic energy it is 74% Cu and 14% Ga. The arrows give the atoms' displacements, much enlarged and seen along two edges of the cell. Those under 15% of the largest are left out.

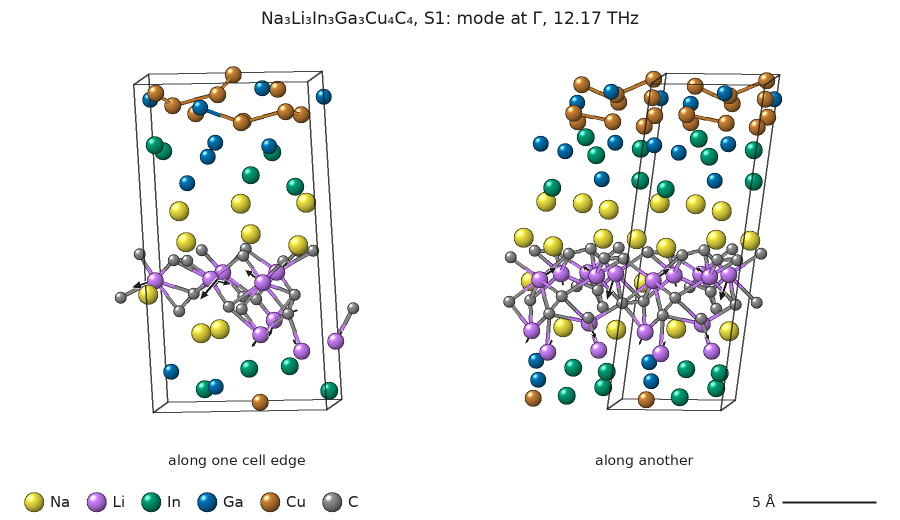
The mode at Γ in which Li carries most of the motion, in S1: 12.17 THz (406 cm⁻¹). By kinetic energy it is 88% Li and 10% C. The arrows give the atoms' displacements, much enlarged and seen along two edges of the cell. Those under 15% of the largest are left out.

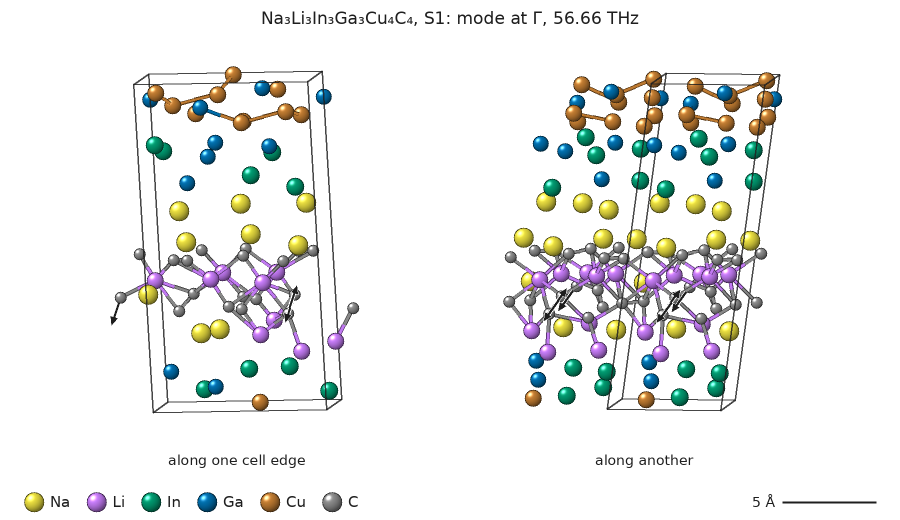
The highest mode at Γ, in S1: 56.66 THz (1890 cm⁻¹). By kinetic energy it is 100% C. The arrows give the atoms' displacements, much enlarged and seen along two edges of the cell. Those under 15% of the largest are left out.

## S2, at +0.9 meV/atom

Harmonic phonons, in a supercell of 120 atoms: the mean frequency is 7.04 THz and the highest 56.53 THz.
At the few wave vectors tested for instability, no mode lies below 0.3i THz.
The zero-point energy is 43.7 meV/atom. The vibrational free energy is -11.3 meV/atom at 300 K and -312.9 at 900 K, with entropies of 4.02 and 7.13 k per atom.

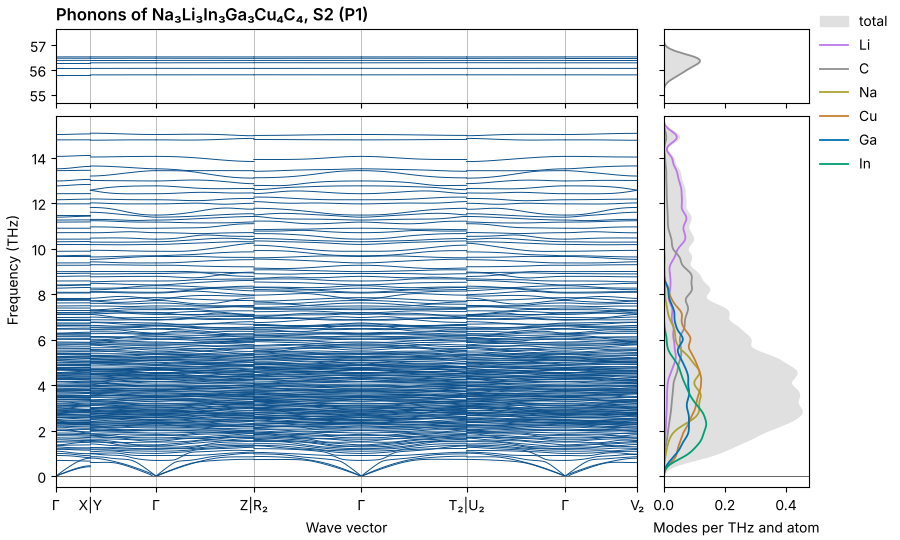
The phonon dispersion of S2, at +0.9 meV/atom, and its density of states by element, from finite displacements in a supercell of 960 atoms in the learned potential, with no splitting of longitudinal and transverse optical modes at Γ (the frequency axis is broken). No branch is imaginary by more than 0.1i THz. The top tenth of the frequency range, which ends near 56.5 THz, is 100% C by kinetic energy, and the lowest 15% of the modes are 42% In, 23% Ga and 22% Cu.

## S7, at +2.0 meV/atom

Harmonic phonons, in a supercell of 120 atoms: the mean frequency is 7.03 THz and the highest 56.65 THz.
At the few wave vectors tested for instability, no mode lies below 0.3i THz.
The zero-point energy is 43.6 meV/atom. The vibrational free energy is -12.0 meV/atom at 300 K and -315.0 at 900 K, with entropies of 4.05 and 7.15 k per atom.

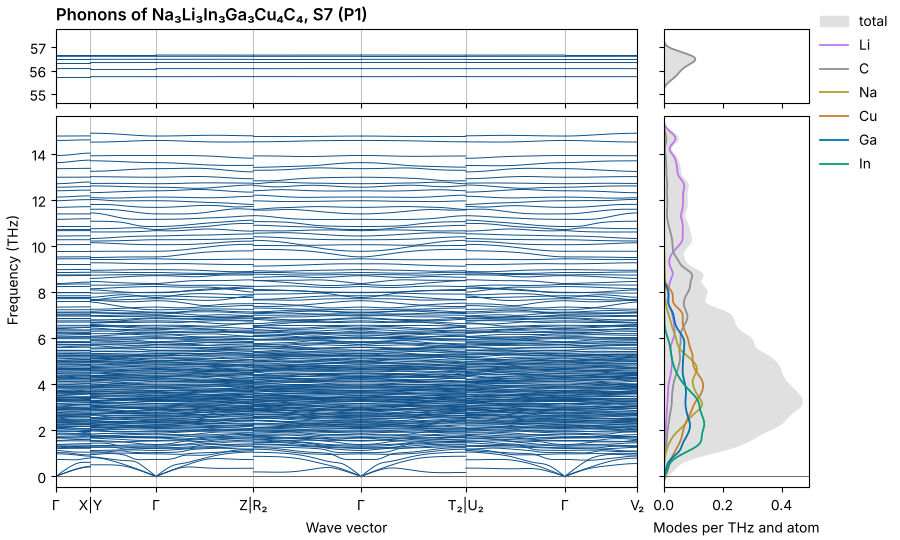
The phonon dispersion of S7, at +2.0 meV/atom, and its density of states by element, from finite displacements in a supercell of 960 atoms in the learned potential, with no splitting of longitudinal and transverse optical modes at Γ (the frequency axis is broken). No branch is imaginary. The top tenth of the frequency range, which ends near 56.7 THz, is 100% C by kinetic energy, and the lowest 15% of the modes are 40% In, 25% Ga and 21% Cu.
